# Thermal expansion and heat capacity: Bi3SbW3I32, polymorph S8

The nominal charges in Bi3SbW3I32 are Bi +3, Sb +5, W +6 and I -1.

The phonons here are calculated in the learned interatomic potential that was used for the structure search.

A harmonic crystal doesn't expand. A real one does because its frequencies change with strain, so that straining it can lower the phonons' free energy at the cost of some elastic energy. Two routes are taken. The first expands to first order about the static structure, which gives every direction. The second finds the least of the free energy over several volumes, which also gives the bulk modulus against temperature, but it keeps the static shape of the cell at each volume. Neither includes the change of frequency that the phonons' own amplitudes bring.

## Polymorph S8

The structure (P1, 39 atoms) was taken from DFT and relaxed again in the learned potential, since phonons need a structure at rest in the forces that are used. Its volume went from 41.311 to 39.497 Å³ per atom, a change of −4.4%, and the furthest that an atom moved within the cell was 0.111 Å. The conventional cell is then a = 11.540, b = 11.603 and c = 14.398 Å, with α = 67.1°, β = 80.3° and γ = 60.2°.

The force constants come from moving each of the 39 atoms of the primitive cell by ±0.02 Å along three axes, in a supercell of 1170 atoms whose shortest repeat is 37.9 Å. On a mesh of 8×8×6 wave vectors, which avoids Γ, the frequencies reach 5.97 THz and average 2.36 THz. The lowest is 0.06 THz, so none is imaginary.

The mesh's modes are spread as follows, per atom of the crystal. Each mode is divided among the elements by their shares of its kinetic energy.

| Frequency (THz) | All | Sb | I | W | Bi |
| --- | --- | --- | --- | --- | --- |
| 0.00 to 0.20 | 0.0048 | 0.0001 | 0.0037 | 0.0005 | 0.0005 |
| 0.20 to 0.40 | 0.0518 | 0.0011 | 0.0395 | 0.0043 | 0.0070 |
| 0.40 to 0.60 | 0.1051 | 0.0017 | 0.0845 | 0.0083 | 0.0106 |
| 0.60 to 0.80 | 0.1636 | 0.0027 | 0.1395 | 0.0087 | 0.0127 |
| 0.80 to 0.99 | 0.1998 | 0.0031 | 0.1663 | 0.0115 | 0.0188 |
| 0.99 to 1.19 | 0.2153 | 0.0041 | 0.1812 | 0.0093 | 0.0206 |
| 1.19 to 1.39 | 0.1924 | 0.0035 | 0.1646 | 0.0076 | 0.0168 |
| 1.39 to 1.59 | 0.1852 | 0.0019 | 0.1617 | 0.0046 | 0.0170 |
| 1.59 to 1.79 | 0.1826 | 0.0023 | 0.1601 | 0.0054 | 0.0148 |
| 1.79 to 1.99 | 0.1576 | 0.0040 | 0.1354 | 0.0064 | 0.0118 |
| 1.99 to 2.19 | 0.1313 | 0.0052 | 0.1060 | 0.0129 | 0.0072 |
| 2.19 to 2.39 | 0.1007 | 0.0035 | 0.0750 | 0.0175 | 0.0046 |
| 2.39 to 2.59 | 0.1437 | 0.0024 | 0.1152 | 0.0206 | 0.0055 |
| 2.59 to 2.78 | 0.1923 | 0.0017 | 0.1659 | 0.0184 | 0.0064 |
| 2.78 to 2.98 | 0.1550 | 0.0006 | 0.1423 | 0.0059 | 0.0062 |
| 2.98 to 3.18 | 0.0495 | 0.0002 | 0.0472 | 0.0015 | 0.0007 |
| 3.18 to 3.38 | 0.0338 | 0.0002 | 0.0303 | 0.0002 | 0.0032 |
| 3.38 to 3.58 | 0.0704 | 0.0006 | 0.0611 | 0.0003 | 0.0085 |
| 3.58 to 3.78 | 0.1036 | 0.0010 | 0.0901 | 0.0004 | 0.0122 |
| 3.78 to 3.98 | 0.0908 | 0.0018 | 0.0757 | 0.0006 | 0.0128 |
| 3.98 to 4.18 | 0.0604 | 0.0015 | 0.0431 | 0.0003 | 0.0155 |
| 4.18 to 4.38 | 0.0349 | 0.0044 | 0.0216 | 0.0013 | 0.0077 |
| 4.38 to 4.57 | 0.0495 | 0.0085 | 0.0299 | 0.0063 | 0.0049 |
| 4.57 to 4.77 | 0.0401 | 0.0068 | 0.0238 | 0.0062 | 0.0032 |
| 4.77 to 4.97 | 0.0644 | 0.0013 | 0.0463 | 0.0160 | 0.0008 |
| 4.97 to 5.17 | 0.0893 | 0.0009 | 0.0748 | 0.0133 | 0.0003 |
| 5.17 to 5.37 | 0.0405 | 0.0048 | 0.0249 | 0.0106 | 0.0002 |
| 5.37 to 5.57 | 0.0403 | 0.0071 | 0.0218 | 0.0111 | 0.0003 |
| 5.57 to 5.77 | 0.0256 | 0.0003 | 0.0140 | 0.0112 | 0.0001 |
| 5.77 to 5.97 | 0.0256 | 0.0000 | 0.0164 | 0.0092 | 0.0000 |

### Heat capacity and entropy

With x = hν/kT, a mode adds k·x²eˣ/(eˣ − 1)² to the heat capacity, k[x/(eˣ − 1) − ln(1 − e⁻ˣ)] to the entropy, and hν/2 + kT ln(1 − e⁻ˣ) to the free energy. These are averaged over the mesh, and given per atom. The mean square frequency is 7.60 THz², which corresponds to a Debye temperature of (h/k)·√(5⟨ν²⟩/3) = 171 K.

| T (K) | Free energy (meV) | Energy (meV) | Entropy (k) | Cv (k) | Cv (J/(g K)) |
| --- | --- | --- | --- | --- | --- |
| 0 | 14.66 | 14.66 | 0.0000 | 0.0000 | 0.0000 |
| 30 | 13.74 | 16.21 | 0.9548 | 1.3461 | 0.0814 |
| 40 | 12.72 | 17.53 | 1.3950 | 1.7148 | 0.1037 |
| 50 | 11.34 | 19.14 | 1.8089 | 1.9916 | 0.1205 |
| 75 | 6.44 | 23.94 | 2.7069 | 2.4165 | 0.1462 |
| 100 | −0.20 | 29.40 | 3.4348 | 2.6314 | 0.1592 |
| 125 | −8.27 | 35.21 | 4.0359 | 2.7495 | 0.1663 |
| 150 | −17.52 | 41.21 | 4.5439 | 2.8198 | 0.1706 |
| 200 | −38.95 | 53.54 | 5.3667 | 2.8946 | 0.1751 |
| 250 | −63.52 | 66.10 | 6.0170 | 2.9311 | 0.1773 |
| 300 | −90.64 | 78.78 | 6.5534 | 2.9514 | 0.1785 |
| 350 | −119.88 | 91.53 | 7.0094 | 2.9639 | 0.1793 |
| 400 | −150.95 | 104.32 | 7.4057 | 2.9720 | 0.1798 |
| 450 | −183.63 | 117.13 | 7.7561 | 2.9777 | 0.1801 |
| 500 | −217.74 | 129.97 | 8.0700 | 2.9817 | 0.1803 |
| 600 | −289.70 | 155.69 | 8.6142 | 2.9870 | 0.1807 |
| 700 | −365.96 | 181.45 | 9.0749 | 2.9902 | 0.1809 |
| 800 | −445.92 | 207.22 | 9.4743 | 2.9922 | 0.1810 |
| 900 | −529.11 | 233.01 | 9.8268 | 2.9937 | 0.1811 |
| 1000 | −615.18 | 258.82 | 10.1423 | 2.9947 | 0.1811 |

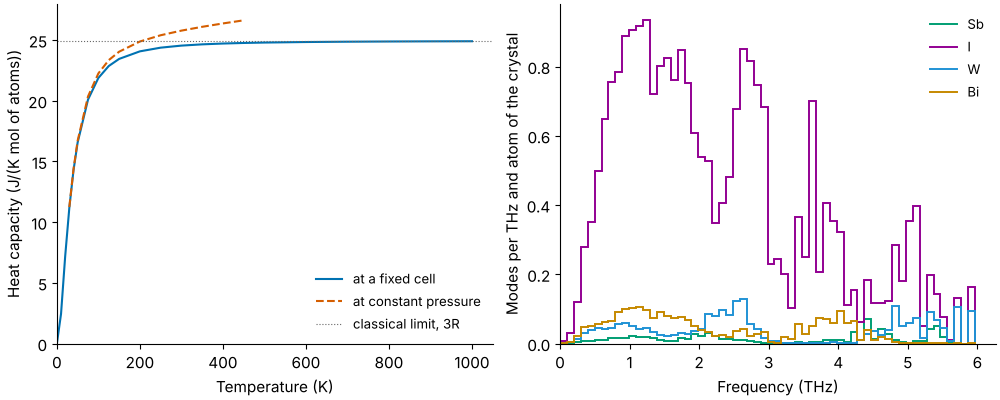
The lattice's heat capacity in S8 (left), and the density of the phonons from which it comes, divided among the elements by their shares of each mode's kinetic energy (right). The curve at constant pressure ends before the strain from warming passes 1.7% in the mean or 3% in one direction.

### Stiffness

The cell was strained by ±0.6% in each of the six Voigt directions, with shears as engineering strains, and its atoms were relaxed each time. x, y and z are the Cartesian axes in which the conventional cell's unit vectors are a = (1.000, 0.000, 0.000), b = (0.497, 0.868, 0.000), c = (0.168, 0.352, 0.921). Stresses are in GPa, and positive in tension.

| Strain | xx | yy | zz | yz | xz | xy | Energy (meV/atom) | Largest shift (Å) |
| --- | --- | --- | --- | --- | --- | --- | --- | --- |
| +xx | 0.129 | 0.056 | 0.036 | −0.001 | −0.002 | 0.000 | 0.097 | 0.031 |
| −xx | −0.141 | −0.060 | −0.038 | 0.001 | 0.002 | 0.000 | 0.103 | 0.029 |
| +yy | 0.056 | 0.136 | 0.043 | −0.003 | 0.004 | −0.006 | 0.103 | 0.019 |
| −yy | −0.060 | −0.149 | −0.047 | 0.003 | −0.005 | 0.006 | 0.109 | 0.020 |
| +zz | 0.035 | 0.042 | 0.145 | −0.004 | −0.005 | 0.001 | 0.109 | 0.038 |
| −zz | −0.039 | −0.047 | −0.158 | 0.005 | 0.006 | −0.001 | 0.116 | 0.037 |
| +yz | −0.001 | −0.003 | −0.004 | 0.012 | 0.002 | 0.002 | 0.009 | 0.020 |
| −yz | 0.001 | 0.003 | 0.004 | −0.012 | −0.002 | −0.002 | 0.009 | 0.021 |
| +xz | −0.002 | 0.004 | −0.006 | 0.002 | 0.015 | −0.002 | 0.011 | 0.019 |
| −xz | 0.002 | −0.004 | 0.005 | −0.002 | −0.015 | 0.003 | 0.011 | 0.019 |
| +xy | −0.001 | −0.007 | 0.001 | 0.002 | −0.002 | 0.034 | 0.025 | 0.021 |
| −xy | −0.002 | 0.005 | −0.001 | −0.002 | 0.002 | −0.034 | 0.025 | 0.022 |

Each column of the stiffness is the difference between two such stresses over 0.012. So C₁₁ = (0.129 − (−0.141))/0.012 = 22.5 GPa. Making the matrix symmetric and giving it the relaxed structure's symmetry changes no entry by more than 0.1 GPa.

| C (GPa) | xx | yy | zz | yz | xz | xy |
| --- | --- | --- | --- | --- | --- | --- |
| xx | 22.5 | 9.7 | 6.2 | −0.1 | −0.3 | 0.1 |
| yy | 9.7 | 23.8 | 7.5 | −0.5 | 0.7 | −1.0 |
| zz | 6.2 | 7.5 | 25.3 | −0.7 | −0.9 | 0.2 |
| yz | −0.1 | −0.5 | −0.7 | 2.0 | 0.4 | 0.3 |
| xz | −0.3 | 0.7 | −0.9 | 0.4 | 2.5 | −0.4 |
| xy | 0.1 | −1.0 | 0.2 | 0.3 | −0.4 | 5.6 |

Its least eigenvalue is 1.7 GPa, so it resists every strain. Its inverse is the compliance S, and one over the sum of S's upper left nine entries is the static bulk modulus under even pressure, 13.0 GPa.

### Grüneisen parameters

The force constants were calculated again in each of the twelve strained cells. A mode with eigenvector e and angular frequency ω then has γᵢ = −⟨e|∂D/∂εᵢ|e⟩/(2ω²) = −∂ln ω/∂εᵢ, where D is the dynamical matrix, and its volume parameter is the mean of γ along x, y and z. The optical modes at Γ are these. Modes within 0.005 THz share their mean. No separate long-range electric term is added to the phonons, so the splitting of longitudinal from transverse optical modes is missing at Γ and rough near it.

| Mode | THz | Mostly | γ xx | γ yy | γ zz | γ volume |
| --- | --- | --- | --- | --- | --- | --- |
| 4 | 0.22 | I 76% | 4.05 | 5.75 | −4.84 | 1.65 |
| 5 | 0.33 | I 75% | 1.47 | 2.89 | 0.11 | 1.49 |
| 6 | 0.52 | I 89% | 2.60 | 4.13 | 2.76 | 3.16 |
| 7 | 0.61 | I 90% | 4.72 | 4.91 | 3.18 | 4.27 |
| 8 | 0.63 | I 92% | 2.85 | 6.68 | 2.11 | 3.88 |
| 9 | 0.69 | I 89% | 4.39 | 2.88 | 0.33 | 2.53 |
| 10 | 0.71 | I 91% | 2.82 | 3.60 | 1.80 | 2.74 |
| 11 | 0.75 | I 86% | 4.09 | 2.02 | 2.81 | 2.97 |
| 12 | 0.79 | I 91% | 3.64 | 3.09 | 3.55 | 3.43 |
| 13 | 0.81 | I 85% | 3.58 | 2.39 | 2.49 | 2.82 |
| 14 | 0.85 | I 77% | 2.15 | 2.78 | 2.23 | 2.38 |
| 15 | 0.85 | I 80% | 2.15 | 2.78 | 2.23 | 2.38 |
| 16 | 0.90 | I 73% | 2.73 | 3.72 | 1.84 | 2.76 |
| 17 | 0.92 | I 92% | 2.53 | 1.71 | 0.48 | 1.57 |
| 18 | 0.94 | I 81% | 2.91 | 1.67 | 1.64 | 2.07 |
| 19 | 0.97 | I 88% | 2.27 | 2.95 | 2.27 | 2.50 |
| 20 | 1.00 | I 78% | 2.65 | 2.38 | 1.20 | 2.07 |
| 21 | 1.01 | I 82% | 2.12 | 2.11 | 2.69 | 2.31 |
| 22 | 1.04 | I 84% | 1.49 | 3.56 | 1.71 | 2.25 |
| 23 | 1.05 | I 90% | 2.68 | 3.28 | 2.56 | 2.84 |
| 24 | 1.09 | I 79% | 2.04 | 2.66 | 1.47 | 2.06 |
| 25 | 1.12 | I 78% | 2.76 | 3.20 | 1.76 | 2.57 |
| 26 | 1.14 | I 85% | 2.65 | 1.86 | 1.55 | 2.02 |
| 27 | 1.15 | I 85% | 2.43 | 2.47 | 2.26 | 2.38 |
| 28 | 1.18 | I 81% | 2.54 | 2.39 | 1.47 | 2.13 |
| 29 | 1.19 | I 87% | 1.37 | 2.84 | 2.01 | 2.07 |
| 30 | 1.22 | I 92% | 2.92 | 2.32 | 1.41 | 2.21 |
| 31 | 1.23 | I 87% | 2.90 | 2.21 | 1.80 | 2.30 |
| 32 | 1.26 | I 79% | 2.08 | 2.26 | 1.54 | 1.96 |
| 33 | 1.28 | I 85% | 2.58 | 2.41 | 0.60 | 1.86 |
| 34 | 1.32 | I 86% | 1.71 | 2.65 | 1.90 | 2.09 |
| 35 | 1.33 | I 85% | 2.60 | 1.39 | 1.44 | 1.81 |
| 36 | 1.36 | I 77% | 1.50 | 1.41 | 1.15 | 1.35 |
| 37 | 1.38 | I 84% | 2.85 | 1.93 | 1.62 | 2.13 |
| 38 | 1.44 | I 85% | 1.55 | 1.83 | 1.44 | 1.61 |
| 39 | 1.44 | I 88% | 1.55 | 1.83 | 1.44 | 1.61 |
| 40 | 1.45 | I 91% | 1.85 | 2.24 | 2.15 | 2.08 |
| 41 | 1.48 | I 85% | 1.49 | 2.37 | 0.92 | 1.59 |
| 42 | 1.55 | I 90% | 1.86 | 1.82 | 1.18 | 1.62 |
| 43 | 1.56 | I 88% | 1.95 | 1.71 | 1.36 | 1.67 |
| 44 | 1.58 | I 86% | 2.18 | 1.88 | 1.49 | 1.85 |
| 45 | 1.63 | I 90% | 1.21 | 1.78 | 1.73 | 1.58 |
| 46 | 1.64 | I 89% | 1.61 | 2.23 | 1.70 | 1.85 |
| 47 | 1.66 | I 91% | 1.75 | 1.81 | 1.92 | 1.82 |
| 48 | 1.70 | I 87% | 2.36 | 1.62 | 1.68 | 1.89 |
| 49 | 1.73 | I 89% | 1.26 | 1.04 | 1.41 | 1.23 |
| 50 | 1.74 | I 76% | 1.14 | 0.97 | 1.76 | 1.29 |
| 51 | 1.79 | I 86% | 1.93 | 1.04 | 1.99 | 1.66 |
| 52 | 1.79 | I 84% | 1.60 | 1.12 | 1.61 | 1.45 |
| 53 | 1.82 | I 88% | 0.76 | 1.10 | 1.56 | 1.14 |
| 54 | 1.86 | I 87% | 1.91 | 1.70 | 1.64 | 1.75 |
| 55 | 1.91 | I 84% | 1.26 | 1.35 | 1.22 | 1.28 |
| 56 | 1.95 | I 86% | 1.72 | 2.10 | 1.21 | 1.68 |
| 57 | 1.98 | I 81% | 1.32 | 1.08 | 1.15 | 1.18 |
| 58 | 1.99 | I 76% | 2.14 | 2.55 | 1.39 | 2.02 |
| 59 | 2.03 | I 67% | 0.93 | 1.24 | 0.91 | 1.03 |
| 60 | 2.09 | I 93% | 2.72 | 2.52 | 1.53 | 2.26 |
| 61 | 2.11 | I 74% | 1.34 | 1.57 | 1.64 | 1.51 |
| 62 | 2.14 | I 85% | 1.33 | 1.58 | 1.04 | 1.31 |
| 63 | 2.17 | I 73% | 1.24 | 1.35 | 1.82 | 1.47 |
| 64 | 2.22 | I 74% | 1.18 | 0.81 | 1.47 | 1.15 |
| 65 | 2.28 | I 77% | 0.65 | 0.92 | 1.00 | 0.86 |
| 66 | 2.32 | I 74% | 1.56 | 0.85 | 0.86 | 1.09 |
| 67 | 2.42 | I 81% | 1.31 | 1.11 | 1.51 | 1.31 |
| 68 | 2.47 | I 79% | 1.07 | 0.90 | 1.74 | 1.24 |
| 69 | 2.51 | I 89% | 1.32 | 1.35 | 0.85 | 1.17 |
| 70 | 2.55 | I 82% | 1.06 | 1.18 | 1.44 | 1.23 |
| 71 | 2.59 | I 81% | 0.74 | 0.94 | 1.11 | 0.93 |
| 72 | 2.61 | I 75% | 0.83 | 0.84 | 1.03 | 0.90 |
| 73 | 2.62 | I 80% | 0.83 | 1.00 | 0.86 | 0.90 |
| 74 | 2.66 | I 80% | 0.69 | 0.74 | 0.81 | 0.75 |
| 75 | 2.67 | I 87% | 0.88 | 0.78 | 0.79 | 0.82 |
| 76 | 2.70 | I 92% | 1.06 | 1.01 | 1.18 | 1.08 |
| 77 | 2.70 | I 87% | 1.06 | 1.01 | 1.18 | 1.08 |
| 78 | 2.73 | I 94% | 0.69 | 0.58 | 0.71 | 0.66 |
| 79 | 2.75 | I 94% | 0.63 | 0.67 | 1.00 | 0.77 |
| 80 | 2.79 | I 90% | 0.78 | 0.81 | 1.03 | 0.88 |
| 81 | 2.81 | I 84% | 0.79 | 1.16 | 1.00 | 0.99 |
| 82 | 2.84 | I 94% | 0.70 | 0.84 | 1.06 | 0.87 |
| 83 | 2.89 | I 95% | 0.85 | 0.95 | 1.13 | 0.98 |
| 84 | 2.92 | I 89% | 0.90 | 0.96 | 1.22 | 1.02 |
| 85 | 2.93 | I 92% | 0.85 | 0.99 | 1.21 | 1.01 |
| 86 | 2.98 | I 97% | 1.02 | 0.68 | 0.75 | 0.81 |
| 87 | 3.13 | I 95% | 1.79 | 1.70 | 1.60 | 1.70 |
| 88 | 3.27 | I 91% | 0.71 | 0.53 | 0.81 | 0.68 |
| 89 | 3.35 | I 88% | 0.71 | 0.39 | 0.46 | 0.52 |
| 90 | 3.41 | I 85% | 0.25 | 0.44 | 0.07 | 0.25 |
| 91 | 3.57 | I 91% | 0.34 | 0.53 | 0.34 | 0.40 |
| 92 | 3.61 | I 97% | 1.02 | 0.84 | 0.46 | 0.78 |
| 93 | 3.63 | I 88% | −0.03 | 0.31 | 0.27 | 0.18 |
| 94 | 3.67 | I 91% | 0.53 | 0.70 | 0.49 | 0.57 |
| 95 | 3.70 | I 76% | 0.50 | 0.33 | 0.53 | 0.45 |
| 96 | 3.74 | I 69% | −0.03 | 0.06 | 0.18 | 0.07 |
| 97 | 3.84 | I 92% | 0.83 | 0.62 | 0.40 | 0.62 |
| 98 | 3.91 | I 79% | −0.06 | 0.18 | 0.24 | 0.12 |
| 99 | 3.92 | I 86% | 0.44 | 0.60 | 0.60 | 0.55 |
| 100 | 4.01 | I 84% | −0.15 | −0.15 | 0.42 | 0.04 |
| 101 | 4.04 | I 62% | 0.19 | 0.07 | −0.11 | 0.05 |
| 102 | 4.19 | I 61% | −0.22 | −0.04 | −0.49 | −0.25 |
| 103 | 4.33 | I 77% | −0.42 | 0.24 | 0.49 | 0.10 |
| 104 | 4.45 | I 52% | −0.18 | 0.34 | −0.32 | −0.05 |
| 105 | 4.49 | I 70% | 0.26 | 0.29 | 0.43 | 0.33 |
| 106 | 4.63 | I 55% | −0.14 | −0.13 | −0.37 | −0.21 |
| 107 | 4.81 | I 72% | 0.10 | 0.14 | 0.19 | 0.15 |
| 108 | 4.89 | I 80% | 0.29 | 0.30 | 0.25 | 0.28 |
| 109 | 4.99 | I 72% | 0.19 | 0.31 | 0.33 | 0.28 |
| 110 | 5.03 | I 95% | 0.04 | 0.36 | 0.40 | 0.27 |
| 111 | 5.14 | I 79% | 0.53 | 0.56 | 0.34 | 0.48 |
| 112 | 5.16 | I 77% | 0.31 | 0.41 | 0.51 | 0.41 |
| 113 | 5.25 | I 59% | 0.50 | 0.14 | 0.15 | 0.27 |
| 114 | 5.34 | I 58% | 0.40 | 0.13 | 0.18 | 0.24 |
| 115 | 5.49 | I 54% | 0.31 | 0.12 | 0.23 | 0.22 |
| 116 | 5.66 | I 55% | −0.25 | 0.58 | 0.41 | 0.25 |
| 117 | 5.96 | I 64% | −0.15 | 0.01 | 0.40 | 0.09 |

Over the whole mesh, with the branches numbered by frequency at each wave vector:

| Branch | Range (THz) | Mean γ | Its standard deviation | Heat capacity at 300 K (k) | Mostly |
| --- | --- | --- | --- | --- | --- |
| 1 | 0.06 to 0.43 | 3.31 | 1.37 | 0.974 | I 77% |
| 2 | 0.09 to 0.46 | 3.01 | 0.64 | 0.989 | I 76% |
| 3 | 0.14 to 0.49 | 2.98 | 0.51 | 1.000 | I 78% |
| 4 | 0.23 to 0.53 | 2.99 | 0.45 | 1.000 | I 79% |
| 5 | 0.33 to 0.57 | 3.18 | 0.56 | 0.999 | I 81% |
| 6 | 0.49 to 0.60 | 3.08 | 0.36 | 0.999 | I 82% |
| 7 | 0.56 to 0.64 | 3.16 | 0.41 | 0.999 | I 84% |
| 8 | 0.60 to 0.67 | 3.15 | 0.39 | 0.999 | I 85% |
| 9 | 0.64 to 0.71 | 3.06 | 0.33 | 0.999 | I 86% |
| 10 | 0.67 to 0.74 | 2.89 | 0.26 | 0.999 | I 86% |
| 11 | 0.70 to 0.76 | 2.90 | 0.23 | 0.999 | I 86% |
| 12 | 0.73 to 0.80 | 2.78 | 0.24 | 0.999 | I 86% |
| 13 | 0.76 to 0.82 | 2.67 | 0.24 | 0.999 | I 84% |
| 14 | 0.79 to 0.85 | 2.62 | 0.29 | 0.999 | I 83% |
| 15 | 0.82 to 0.87 | 2.62 | 0.30 | 0.998 | I 83% |
| 16 | 0.84 to 0.91 | 2.63 | 0.27 | 0.998 | I 82% |
| 17 | 0.86 to 0.94 | 2.60 | 0.29 | 0.998 | I 83% |
| 18 | 0.90 to 0.96 | 2.47 | 0.27 | 0.998 | I 84% |
| 19 | 0.93 to 0.98 | 2.34 | 0.28 | 0.998 | I 84% |
| 20 | 0.95 to 1.00 | 2.33 | 0.26 | 0.998 | I 84% |
| 21 | 0.97 to 1.02 | 2.20 | 0.24 | 0.998 | I 84% |
| 22 | 0.99 to 1.04 | 2.20 | 0.29 | 0.998 | I 84% |
| 23 | 1.01 to 1.07 | 2.12 | 0.28 | 0.998 | I 84% |
| 24 | 1.04 to 1.09 | 2.11 | 0.27 | 0.998 | I 84% |
| 25 | 1.06 to 1.12 | 2.17 | 0.25 | 0.997 | I 84% |
| 26 | 1.09 to 1.14 | 2.10 | 0.32 | 0.997 | I 84% |
| 27 | 1.11 to 1.17 | 2.06 | 0.29 | 0.997 | I 84% |
| 28 | 1.13 to 1.19 | 2.16 | 0.27 | 0.997 | I 85% |
| 29 | 1.15 to 1.21 | 2.19 | 0.23 | 0.997 | I 85% |
| 30 | 1.18 to 1.24 | 2.23 | 0.25 | 0.997 | I 85% |
| 31 | 1.20 to 1.27 | 2.11 | 0.25 | 0.997 | I 85% |
| 32 | 1.22 to 1.28 | 2.06 | 0.32 | 0.997 | I 86% |
| 33 | 1.25 to 1.30 | 2.02 | 0.27 | 0.997 | I 86% |
| 34 | 1.27 to 1.33 | 2.06 | 0.27 | 0.996 | I 86% |
| 35 | 1.31 to 1.36 | 1.96 | 0.25 | 0.996 | I 86% |
| 36 | 1.34 to 1.39 | 1.87 | 0.23 | 0.996 | I 85% |
| 37 | 1.37 to 1.42 | 1.80 | 0.21 | 0.996 | I 86% |
| 38 | 1.40 to 1.44 | 1.70 | 0.20 | 0.996 | I 85% |
| 39 | 1.42 to 1.49 | 1.72 | 0.18 | 0.996 | I 87% |
| 40 | 1.44 to 1.51 | 1.71 | 0.18 | 0.995 | I 87% |
| 41 | 1.47 to 1.53 | 1.62 | 0.18 | 0.995 | I 87% |
| 42 | 1.52 to 1.56 | 1.65 | 0.17 | 0.995 | I 88% |
| 43 | 1.54 to 1.58 | 1.73 | 0.20 | 0.995 | I 89% |
| 44 | 1.57 to 1.62 | 1.64 | 0.18 | 0.995 | I 88% |
| 45 | 1.59 to 1.64 | 1.62 | 0.15 | 0.994 | I 87% |
| 46 | 1.61 to 1.67 | 1.60 | 0.14 | 0.994 | I 88% |
| 47 | 1.65 to 1.70 | 1.76 | 0.21 | 0.994 | I 88% |
| 48 | 1.68 to 1.73 | 1.66 | 0.15 | 0.994 | I 88% |
| 49 | 1.72 to 1.76 | 1.55 | 0.19 | 0.994 | I 88% |
| 50 | 1.73 to 1.78 | 1.51 | 0.19 | 0.993 | I 87% |
| 51 | 1.77 to 1.80 | 1.52 | 0.18 | 0.993 | I 87% |
| 52 | 1.78 to 1.83 | 1.49 | 0.20 | 0.993 | I 88% |
| 53 | 1.81 to 1.87 | 1.56 | 0.14 | 0.993 | I 88% |
| 54 | 1.84 to 1.89 | 1.63 | 0.15 | 0.993 | I 87% |
| 55 | 1.88 to 1.92 | 1.74 | 0.19 | 0.992 | I 87% |
| 56 | 1.91 to 1.97 | 1.73 | 0.18 | 0.992 | I 82% |
| 57 | 1.95 to 2.00 | 1.64 | 0.16 | 0.992 | I 83% |
| 58 | 1.99 to 2.04 | 1.57 | 0.15 | 0.991 | I 86% |
| 59 | 2.02 to 2.08 | 1.54 | 0.18 | 0.991 | I 83% |
| 60 | 2.07 to 2.11 | 1.39 | 0.18 | 0.991 | I 81% |
| 61 | 2.10 to 2.15 | 1.28 | 0.15 | 0.990 | I 78% |
| 62 | 2.13 to 2.20 | 1.28 | 0.12 | 0.990 | I 75% |
| 63 | 2.17 to 2.24 | 1.24 | 0.12 | 0.990 | I 74% |
| 64 | 2.23 to 2.33 | 1.09 | 0.12 | 0.989 | I 74% |
| 65 | 2.27 to 2.35 | 1.08 | 0.12 | 0.989 | I 75% |
| 66 | 2.31 to 2.40 | 1.06 | 0.13 | 0.988 | I 75% |
| 67 | 2.38 to 2.43 | 1.18 | 0.19 | 0.988 | I 81% |
| 68 | 2.42 to 2.48 | 1.14 | 0.15 | 0.987 | I 80% |
| 69 | 2.46 to 2.52 | 1.03 | 0.17 | 0.987 | I 80% |
| 70 | 2.49 to 2.55 | 1.01 | 0.11 | 0.987 | I 80% |
| 71 | 2.53 to 2.59 | 0.97 | 0.09 | 0.986 | I 79% |
| 72 | 2.56 to 2.62 | 0.91 | 0.11 | 0.986 | I 79% |
| 73 | 2.58 to 2.64 | 0.88 | 0.09 | 0.986 | I 82% |
| 74 | 2.61 to 2.66 | 0.89 | 0.11 | 0.985 | I 82% |
| 75 | 2.64 to 2.67 | 0.88 | 0.08 | 0.985 | I 84% |
| 76 | 2.66 to 2.70 | 0.86 | 0.08 | 0.985 | I 87% |
| 77 | 2.69 to 2.73 | 0.85 | 0.08 | 0.984 | I 90% |
| 78 | 2.73 to 2.75 | 0.80 | 0.06 | 0.984 | I 92% |
| 79 | 2.75 to 2.78 | 0.79 | 0.07 | 0.984 | I 92% |
| 80 | 2.78 to 2.82 | 0.90 | 0.11 | 0.983 | I 89% |
| 81 | 2.81 to 2.85 | 0.97 | 0.10 | 0.983 | I 90% |
| 82 | 2.83 to 2.87 | 0.95 | 0.08 | 0.983 | I 93% |
| 83 | 2.86 to 2.93 | 0.92 | 0.07 | 0.982 | I 94% |
| 84 | 2.92 to 2.97 | 0.92 | 0.06 | 0.982 | I 89% |
| 85 | 2.94 to 2.99 | 0.93 | 0.11 | 0.981 | I 95% |
| 86 | 2.97 to 3.02 | 1.08 | 0.15 | 0.981 | I 96% |
| 87 | 3.09 to 3.17 | 1.57 | 0.12 | 0.979 | I 95% |
| 88 | 3.26 to 3.29 | 0.53 | 0.06 | 0.977 | I 90% |
| 89 | 3.35 to 3.42 | 0.55 | 0.03 | 0.976 | I 87% |
| 90 | 3.41 to 3.49 | 0.32 | 0.06 | 0.975 | I 84% |
| 91 | 3.50 to 3.56 | 0.35 | 0.06 | 0.974 | I 89% |
| 92 | 3.57 to 3.61 | 0.41 | 0.20 | 0.973 | I 92% |
| 93 | 3.60 to 3.64 | 0.48 | 0.12 | 0.973 | I 92% |
| 94 | 3.62 to 3.68 | 0.57 | 0.06 | 0.972 | I 93% |
| 95 | 3.69 to 3.76 | 0.37 | 0.07 | 0.971 | I 72% |
| 96 | 3.74 to 3.83 | 0.27 | 0.14 | 0.970 | I 76% |
| 97 | 3.82 to 3.87 | 0.60 | 0.11 | 0.969 | I 89% |
| 98 | 3.91 to 3.96 | 0.36 | 0.16 | 0.968 | I 85% |
| 99 | 3.92 to 4.00 | 0.14 | 0.16 | 0.967 | I 81% |
| 100 | 3.98 to 4.07 | 0.09 | 0.06 | 0.966 | I 77% |
| 101 | 4.04 to 4.13 | 0.12 | 0.04 | 0.965 | I 62% |
| 102 | 4.19 to 4.28 | −0.25 | 0.03 | 0.963 | I 60% |
| 103 | 4.33 to 4.44 | −0.09 | 0.10 | 0.960 | I 59% |
| 104 | 4.43 to 4.54 | 0.02 | 0.11 | 0.958 | I 62% |
| 105 | 4.51 to 4.67 | −0.01 | 0.20 | 0.956 | I 61% |
| 106 | 4.63 to 4.82 | 0.07 | 0.18 | 0.954 | I 61% |
| 107 | 4.79 to 4.85 | 0.18 | 0.05 | 0.952 | I 69% |
| 108 | 4.85 to 4.90 | 0.22 | 0.08 | 0.951 | I 75% |
| 109 | 4.91 to 5.02 | 0.34 | 0.05 | 0.949 | I 75% |
| 110 | 5.01 to 5.08 | 0.28 | 0.01 | 0.948 | I 90% |
| 111 | 5.08 to 5.14 | 0.44 | 0.05 | 0.946 | I 87% |
| 112 | 5.12 to 5.20 | 0.39 | 0.05 | 0.945 | I 78% |
| 113 | 5.25 to 5.33 | 0.35 | 0.05 | 0.942 | I 62% |
| 114 | 5.33 to 5.44 | 0.21 | 0.08 | 0.941 | I 56% |
| 115 | 5.42 to 5.50 | 0.21 | 0.04 | 0.939 | I 54% |
| 116 | 5.66 to 5.71 | 0.25 | 0.01 | 0.934 | I 55% |
| 117 | 5.94 to 5.97 | 0.08 | 0.01 | 0.928 | I 64% |

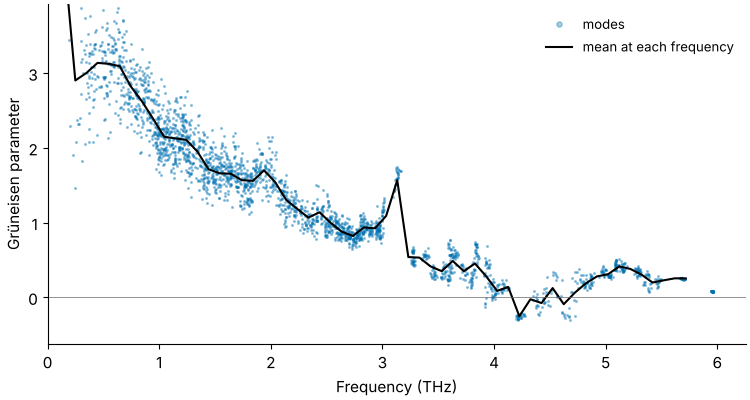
The volume Grüneisen parameters of 2,500 modes of S8 picked at random from the mesh, of which 6 lie outside the plot. A positive one softens as the crystal swells. Modes with a negative one hold 2.9% of the heat capacity at 300 K.

### Expansion to first order

Warming at a fixed cell builds up a thermal pressure, positive in compression, whose slope with temperature is Σ c·γᵢ/V over the modes, where c is a mode's heat capacity. Letting the cell yield turns that into α = S·Σ c·γ/V. At 300 K, Cv = 2.9514 k per atom and V = 39.497 Å³ per atom, so Cv/V = 1.0317 MPa/K.

| Direction | γ, weighted by heat capacity | Thermal pressure's slope (MPa/K) | α (10⁻⁶/K) |
| --- | --- | --- | --- |
| xx | 1.498 | 1.545 | 42.30 |
| yy | 1.595 | 1.645 | 45.66 |
| zz | 1.173 | 1.210 | 22.44 |
| yz | −0.068 | −0.070 | −5.00 |
| xz | −0.099 | −0.102 | −41.37 |
| xy | −0.073 | −0.076 | −9.30 |

The first three add up to a volume coefficient of 110.4×10⁻⁶/K, and the shears are engineering strains. The tensor's principal values are 8.8, 45.5, 56.0×10⁻⁶/K. Zero-point motion alone swells the static cell by 0.40% in volume. The heat capacity at constant pressure adds T·V·α·C·α, which is 0.1484 k per atom at 300 K.

| T (K) | γ = αBV/Cv | α along a (10⁻⁶/K) | along b | along c | α volume | Volume over the static one (%) | Cp (J/(K mol of atoms)) |
| --- | --- | --- | --- | --- | --- | --- | --- |
| 30 | 1.981 | 28.64 | 27.31 | 8.47 | 71.75 | 0.511 | 11.246 |
| 40 | 1.816 | 33.11 | 31.50 | 10.94 | 83.75 | 0.590 | 14.355 |
| 50 | 1.704 | 35.83 | 34.11 | 12.59 | 91.28 | 0.677 | 16.702 |
| 75 | 1.551 | 39.16 | 37.43 | 14.83 | 100.85 | 0.919 | 20.351 |
| 100 | 1.483 | 40.54 | 38.87 | 15.86 | 104.96 | 1.177 | 22.252 |
| 125 | 1.447 | 41.23 | 39.61 | 16.40 | 107.06 | 1.443 | 23.345 |
| 150 | 1.427 | 41.62 | 40.04 | 16.71 | 108.25 | 1.712 | 24.039 |
| 200 | 1.406 | 42.01 | 40.48 | 17.04 | 109.49 | 2.257 | 24.877 |
| 250 | 1.396 | 42.20 | 40.69 | 17.20 | 110.07 | 2.806 | 25.393 |
| 300 | 1.391 | 42.30 | 40.81 | 17.29 | 110.40 | 3.357 | 25.774 |
| 350 | 1.387 | 42.36 | 40.88 | 17.35 | 110.59 | 3.910 | 26.088 |
| 400 | 1.385 | 42.40 | 40.93 | 17.38 | 110.72 | 4.463 | 26.365 |
| 450 | 1.383 | 42.43 | 40.96 | 17.41 | 110.81 | 5.017 | 26.622 |

Under 30 K the mesh is too coarse for the few modes that count. By 500 K the strain from warming has passed 1.7% in the mean or 3% in one direction, and a theory of first order gives no value.

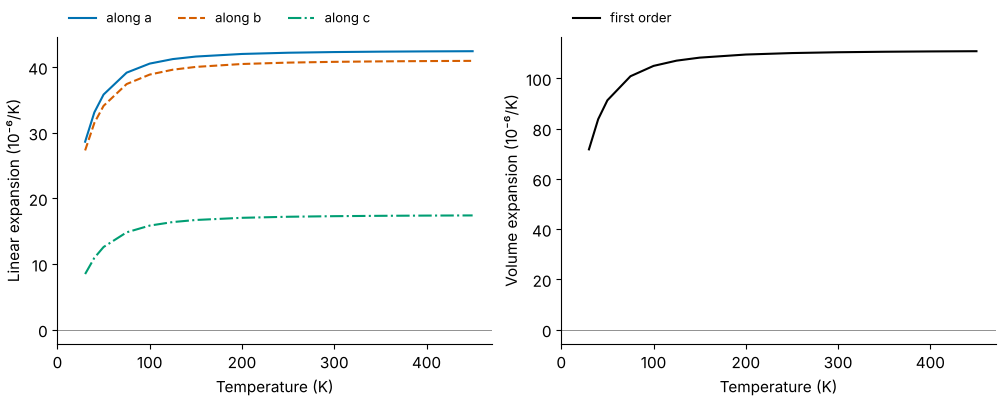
The coefficients of thermal expansion of S8, along the conventional cell's axes to first order (left) and of its volume (right). The first-order curves end before the strain from warming passes 1.7% in the mean or 3% in one direction.

### The quasi-harmonic approximation over volume

At each of these volumes the cell's shape and the atoms were relaxed in the static potential, and the phonons were calculated again. Energies are in meV per atom, the static one being measured from the static minimum.

| Change (%) | Volume (Å³/atom) | Static energy | Static pressure (GPa) | Lowest mode (THz) | Mean (THz) | Phonons' free energy at 0 K | 300 K | 600 K | 900 K | In the fit |
| --- | --- | --- | --- | --- | --- | --- | --- | --- | --- | --- |
| −3.5 | 38.115 | 2.21 | 0.542 | 0.08 | 2.440 | 15.13 | −87.02 | −282.53 | −518.39 | no |
| −2.0 | 38.707 | 0.69 | 0.288 | 0.07 | 2.406 | 14.93 | −88.56 | −285.58 | −522.95 | no |
| −1.0 | 39.102 | 0.16 | 0.137 | 0.06 | 2.386 | 14.80 | −89.54 | −287.50 | −525.82 | no |
| 0.0 | 39.497 | 0.00 | 0.000 | 0.05 | 2.364 | 14.66 | −90.64 | −289.69 | −529.11 | no |
| 1.0 | 39.892 | 0.15 | −0.123 | 0.04i | 2.344 | 14.54 | −91.66 | −291.72 | −532.12 | no |
| 2.0 | 40.287 | 0.60 | −0.234 | 0.01 | 2.333 | 14.47 | −92.36 | −293.11 | −534.22 | no |
| 3.5 | 40.879 | 1.75 | −0.383 | 0.03i | 2.305 | 14.30 | −93.87 | −296.11 | −538.70 | no |
| 5.0 | 41.472 | 3.40 | −0.508 | 0.05i | 2.281 | 14.15 | −95.31 | −298.98 | −543.01 | no |
| 7.0 | 42.262 | 6.26 | −0.646 | 0.08i | 2.255 | 13.99 | −97.01 | −302.35 | −548.05 | no |
| 9.5 | 43.249 | 10.67 | −0.778 | 0.09i | 2.226 | 13.81 | −99.03 | −306.36 | −554.04 | no |

Modes that are imaginary or under 0.1 THz are left out of the sums, and take their entropy with them. So the fit uses the longest run of volumes round the static one in which a real lowest mode keeps a third of its frequency, the share that is left out changes by under 0.05%, the cell relaxed, and the results lie on smooth curves.

Fewer than five volumes remain, or the least free energy lies outside them even at 0 K, so this route gives no value.

### Error bars

The first-order calculation was repeated with a supercell of 468 atoms, a mesh of 6×6×4 and strains of ±1.0%. Its lowest mode is 0.10 THz. At 300 K the two runs give the following.

| Run | α along a (10⁻⁶/K) | along b | along c | α volume | γ = αBV/Cv | Static B (GPa) | Cp (J/(K mol of atoms)) | Entropy (J/(K mol of atoms)) |
| --- | --- | --- | --- | --- | --- | --- | --- | --- |
| Main | 42.30 | 40.81 | 17.29 | 110.40 | 1.39 | 12.99 | 25.77 | 54.49 |
| Repeated | 41.60 | 37.98 | 21.35 | 108.28 | 1.36 | 13.00 | 25.71 | 54.53 |

The potential was tested against r²SCAN+rVV10 in a cell of 39 atoms of S8, at rest and with every atom moved at random by about 0.06 Å along each axis, one way and then the opposite way. The part of the forces that changes sign is harmonic, and the part that keeps its sign is anharmonic.

| Part | DFT's rms force (eV/Å) | The potential's over DFT's, by least squares | Rms miss |
| --- | --- | --- | --- |
| Harmonic | 0.4136 | 0.96 | 6% |
| Anharmonic | 0.1159 | 0.98 | 7% |

Scaling each set of constants to match DFT gives a further row. The expansion goes as the cubic constants over the square of the harmonic ones, γ as their plain ratio, B as the harmonic ones, and the entropy as −1.5R times their logarithm.

| Value | Source | Arithmetic | Change |
| --- | --- | --- | --- |
| Volume expansion, first order (10⁻⁶/K) | supercell, mesh and strain | 108.28 − 110.40 | −2.12 |
| Volume expansion, first order (10⁻⁶/K) | the overall force ratio to DFT | 110.40 × (0.96²/0.98 − 1) | −6.58 |
| Grüneisen parameter, αBV/Cv | supercell, mesh and strain | 1.36 − 1.39 | −0.03 |
| Grüneisen parameter, αBV/Cv | the overall force ratio to DFT | 1.39 × (0.96/0.98 − 1) | −0.03 |
| Cp (J/(K mol of atoms)) | supercell, mesh and strain | 25.71 − 25.77 | −0.06 |
| Cp (J/(K mol of atoms)) | the expansion's bar | 2 × 6.91/110.40 × 1.23, which is Cp − Cv | 0.15 |
| Vibrational entropy (J/(K mol of atoms)) | supercell, mesh and strain | 54.53 − 54.49 | 0.04 |
| Vibrational entropy (J/(K mol of atoms)) | the overall force ratio to DFT | 1.5R × ln 0.96 | −0.51 |
| Static bulk modulus (GPa) | supercell, mesh and strain | 13.00 − 12.99 | 0.01 |
| Static bulk modulus (GPa) | the overall force ratio to DFT | 12.99 × (1/0.96 − 1) | 0.54 |

A value's bar is the root of the sum of the squares of its changes, and at least one in the last place that is printed.

## The polymorph's values

| At 300 K | Value | Error bar | The bar covers |
| --- | --- | --- | --- |
| Volume expansion, first order (10⁻⁶/K) | 110.4 | ±6.9 | supercell, mesh and strain; the overall force ratio to DFT |
| Grüneisen parameter, αBV/Cv | 1.39 | ±0.04 | supercell, mesh and strain; the overall force ratio to DFT |
| Cp (J/(K mol of atoms)) | 25.77 | ±0.16 | supercell, mesh and strain; the expansion's bar |
| Vibrational entropy (J/(K mol of atoms)) | 54.49 | ±0.51 | supercell, mesh and strain; the overall force ratio to DFT |
| Static bulk modulus (GPa) | 13.0 | ±0.5 | supercell, mesh and strain; the overall force ratio to DFT |
| Cp (J/(g K)) | 0.187 | ±0.001 | supercell, mesh and strain; the expansion's bar |
| Debye temperature of the hot limit, from the mean square frequency (K) | 171 | not calculated | nothing |

The linear expansion of S8 at 300 K, to first order and in 10⁻⁶/K, is:

| Run | Along a | Along b | Along c | Least principal value | Middle | Greatest |
| --- | --- | --- | --- | --- | --- | --- |
| Main | 42.3 | 40.8 | 17.3 | 8.8 | 45.5 | 56.0 |
| Repeated with other settings | 41.6 | 38.0 | 21.3 | 13.9 | 41.0 | 53.4 |

As a test, six supercells were drawn from the harmonic phonons' own distribution of displacements, with zero-point motion. This is the rms force that the harmonic constants miss in them, as a share of the whole, at the first of 100, 300 and 600 K where it passes 40%. The test's supercell is smaller than the phonons', and has harmonic constants of its own. A large share need not shift an element's mean frequency much.

| T (K) | All atoms of S8 | Sb | I | W | Bi |
| --- | --- | --- | --- | --- | --- |
| 600 | 47% | 47% | 47% | 50% | 44% |

No bar covers anharmonicity beyond the quasi-harmonic level or the functional's error. The test against DFT enters only as overall ratios of the forces in a fixed cell, and strains nothing, so the potential's error can be far over these bars, most of all in the bulk modulus. For S8 the route over volume gave too little to compare with, so the expansion's bar lacks the two theories' difference, which may be its largest part. In S8 47% of the rms force at 600 K isn't harmonic, so its values at that temperature and above are rough. No separate long-range electric term is added to the phonons, so the splitting of longitudinal from transverse optical modes is missing at Γ and rough near it. Values above room temperature assume that the phase survives.
